# Permittivity and Born charges: Ce3Tl2Zn2O9, polymorph S1

The nominal charges in Ce3Tl2Zn2O9 are Ce +4, Tl +1, Zn +2 and O -2.

## The electrons' response

A steady field polarises the electrons while the nuclei stay where they are. Density-functional perturbation theory gives that response, local fields included, here in r²SCAN in our DFT code, starting from a mesh of 4×4×2 k-points. The cell is the one that was relaxed for the vibrations, in r²SCAN+rVV10, and the axes are its Cartesian ones. The gap in this run is 0.91 eV.

It printed the following, with the sites numbered from 0 in the order O1, O2, O3, O4, O5, O6, O7, O8, O9, O10, O11, O12, O13, O14, O15, O16, O17, O18, O19, O20, O21, O22, O23, O24, O25, O26, O27, O28, O29, O30, O31, O32, O33, O34, O35, O36, Zn1, Zn2, Zn3, Zn4, Zn5, Zn6, Zn7, Zn8, Ce1, Ce2, Ce3, Ce4, Ce5, Ce6, Ce7, Ce8, Ce9, Ce10, Ce11, Ce12, Tl1, Tl2, Tl3, Tl4, Tl5, Tl6, Tl7, Tl8.

```
  ε∞ (high-frequency dielectric tensor):
        6.747958    -0.025043    -0.152993
       -0.025043     6.872442    -0.030465
       -0.152993    -0.030465     6.471662
  Born effective charges Z* (e; rows j = field, columns β = displacement):
    site 0:
        -3.34450   -0.15078   -0.03966
        -0.24911   -2.57625    0.12881
         0.25216   -0.02480   -2.87632
    site 1:
        -2.18489    0.15650    0.39333
        -0.12880   -3.58397    0.47859
         0.55825    0.24606   -3.09824
    site 2:
        -3.11894    0.55562    0.18863
         0.50905   -3.48621    0.29749
         0.37219    0.24999   -2.59097
    site 3:
        -2.93083    0.05420    0.32163
         0.26578   -2.28202   -0.29521
         0.03849   -0.11599   -2.61721
    site 4:
        -2.21719   -0.43810   -0.12803
        -0.55944   -2.40686    0.27038
        -0.14162    0.45628   -2.66084
    site 5:
        -2.22050    0.22953   -0.15289
         0.02591   -3.20375    0.02937
        -0.11201   -0.15597   -2.32921
    site 6:
        -2.21654   -0.56070    0.90731
        -0.56174   -2.11565    0.80145
         0.66095    0.58544   -3.39552
    site 7:
        -2.16801   -0.32982   -0.24563
        -0.15987   -3.40514   -0.16196
        -0.13309   -0.03156   -2.22635
    site 8:
        -3.19803    0.05424    0.09043
         0.14633   -2.61228    0.16161
         0.07274    0.07238   -2.64605
    site 9:
        -3.32227   -0.03745    0.14248
         0.01286   -2.73722   -0.13046
        -0.01175   -0.05316   -2.56299
    site 10:
        -2.68600    0.02888    0.01403
         0.09993   -3.05510   -0.12907
        -0.13870   -0.15102   -2.78835
    site 11:
        -3.02670   -0.10776    0.08008
        -0.05228   -2.54471    0.03214
        -0.01577    0.05671   -2.59143
    site 12:
        -3.41372    0.03290    0.14095
         0.02924   -2.03516    0.07156
         0.20865    0.10512   -2.75205
    site 13:
        -3.06291    0.10371    0.22674
         0.04934   -2.59148    0.11742
         0.10743    0.10606   -2.63949
    site 14:
        -2.77901    0.11721    0.16717
         0.03816   -2.95263   -0.00287
         0.03986    0.05245   -2.56962
    site 15:
        -2.81334    0.01784   -0.08017
        -0.02612   -3.26485    0.06730
        -0.05823   -0.00039   -2.54564
    site 16:
        -3.50369   -0.03371    0.03254
        -0.10697   -2.52796   -0.05521
        -0.05168    0.00505   -2.59296
    site 17:
        -3.35752    0.78863    0.01644
         1.08396   -2.91373   -0.22026
         0.10438   -0.39809   -1.95735
    site 18:
        -2.13982   -0.68535    0.13302
        -0.84664   -2.07470   -0.07117
         0.22269    0.25065   -3.46148
    site 19:
        -1.88814    0.22623    0.34383
         0.17334   -3.36902    0.40457
         0.19675    0.31607   -2.59391
    site 20:
        -3.30420   -0.12630   -0.20415
        -0.22048   -2.25969   -0.00634
        -0.10325   -0.09553   -2.59000
    site 21:
        -3.56922    0.13133    0.07051
         0.07307   -2.10080   -0.17155
         0.19491   -0.06278   -2.58924
    site 22:
        -2.26034   -0.17911   -0.00200
        -0.12787   -3.40472   -0.12183
        -0.15684    0.02927   -2.73093
    site 23:
        -2.03735    0.05439   -0.20044
         0.16590   -3.62601    0.03703
        -0.03301    0.13522   -2.57652
    site 24:
        -2.80775   -0.57854   -0.15281
        -0.43058   -2.25702   -0.12862
         0.39617    0.08069   -2.92519
    site 25:
        -3.44710    0.10087    0.29436
         0.29050   -2.23317   -0.13053
         0.27770   -0.22896   -2.16844
    site 26:
        -2.47836    0.04552    0.06671
         0.05553   -3.31458   -0.15256
        -0.00954   -0.04996   -2.63298
    site 27:
        -2.76066   -0.06098    0.00980
        -0.13944   -2.73743    0.14654
        -0.02682    0.04236   -2.64862
    site 28:
        -3.04426    0.04949    0.01529
         0.00611   -2.71616   -0.02904
         0.02453   -0.03059   -2.74677
    site 29:
        -2.44469   -0.05076   -0.12028
        -0.01663   -3.67449    0.04282
        -0.10806   -0.07862   -2.46565
    site 30:
        -2.76181    0.07249    0.05831
         0.13879   -2.96950   -0.00427
         0.07390   -0.04101   -2.54101
    site 31:
        -2.48014   -0.06939    0.06663
        -0.14644   -3.12042    0.08978
        -0.02582    0.11716   -2.57637
    site 32:
        -3.48679    0.03887   -0.08001
         0.03527   -2.36424    0.03254
        -0.06102   -0.01701   -2.65381
    site 33:
        -2.74086   -0.11341    0.19450
        -0.04767   -2.71199    0.02454
         0.06090    0.01039   -2.65869
    site 34:
        -3.52682   -0.27398   -0.33713
        -0.14721   -2.21559   -0.52512
         0.02517   -0.42290   -2.70807
    site 35:
        -2.64009   -0.04754   -0.70976
         0.07040   -2.24922    0.04858
        -0.47313    0.08896   -2.97085
    site 36:
         1.91869    0.05127    0.03373
         0.05903    1.99286    0.09283
         0.15719    0.08575    2.53303
    site 37:
         1.85658    0.05832   -0.58791
         0.12718    2.40185    0.06605
        -0.60196    0.16453    2.32908
    site 38:
         1.82106    0.05722   -0.06773
         0.01098    2.31194    0.15804
         0.06157    0.10210    2.33283
    site 39:
         2.19316   -0.01774   -0.06732
        -0.06520    1.61414   -0.38922
        -0.13316   -0.33302    2.55055
    site 40:
         2.17301   -0.33451   -0.29831
        -0.32944    2.24911   -0.25896
        -0.05736    0.03388    2.22167
    site 41:
         2.39591    0.08855   -0.06584
         0.00703    1.93428   -0.41997
         0.07090   -0.55573    2.44032
    site 42:
         2.18344    0.29894   -0.14047
         0.31631    2.08081    0.01048
        -0.34910    0.03594    2.31241
    site 43:
         2.27967    0.18931    0.28670
        -0.05018    2.57548    0.15635
         0.12294    0.21418    1.87401
    site 44:
         5.83197    0.08686    0.18813
        -0.00711    5.70749   -0.12593
         0.14786    0.04828    5.22915
    site 45:
         5.83874   -0.04793   -0.08792
        -0.05316    5.71348    0.06065
        -0.03750   -0.04814    5.22824
    site 46:
         5.35999    0.10573   -0.94573
         0.16133    6.15085    0.12938
        -0.55936    0.07769    5.10805
    site 47:
         5.39191    0.15657    0.41717
        -0.01822    5.21473    0.65314
        -0.03184   -0.02574    5.48479
    site 48:
         5.38461    0.01236   -0.85244
         0.19240    6.33138   -0.12688
        -0.54965   -0.31845    5.16195
    site 49:
         5.76014   -0.12160   -0.22657
        -0.08447    5.93464   -0.01178
         0.06219    0.00119    5.00430
    site 50:
         5.71849   -0.01012   -0.11768
         0.08696    5.84992    0.23560
         0.06951    0.11325    5.20549
    site 51:
         5.85640    0.00341   -0.41182
         0.00557    5.64374   -0.26379
        -0.15542   -0.04092    5.18540
    site 52:
         6.14783    0.12880    0.08237
         0.06421    5.23220   -0.86413
        -0.08535   -0.54505    5.08728
    site 53:
         5.83538    0.02799   -0.18484
        -0.29525    5.80814    0.00512
        -0.29417    0.10592    4.92441
    site 54:
         6.51237   -0.06883    0.00949
         0.28261    5.55608   -0.84632
         0.07384   -0.55109    4.89965
    site 55:
         5.61263    0.22513    0.20163
         0.18765    5.41622    0.43427
        -0.20384    0.00153    5.33350
    site 56:
         1.66943    0.04505   -0.07051
         0.08879    1.75833    0.29475
        -0.47047    0.35817    2.31165
    site 57:
         1.94823    0.38590    0.58127
         0.36895    1.50764    0.19096
         0.24848   -0.00786    1.65092
    site 58:
         1.72343   -0.41551    0.06791
        -0.34027    1.44219    0.37414
         0.27288    0.41471    2.41244
    site 59:
         2.53988    0.06317    0.37724
        -0.00992    1.45423   -0.13501
        -0.01106   -0.10857    1.74499
    site 60:
         1.37970    0.18059    0.33401
         0.12574    2.49611   -0.05175
         0.03485   -0.10924    1.57104
    site 61:
         1.87461   -0.19960    0.13921
        -0.16044    1.78092   -0.02534
         0.26038    0.00921    2.28687
    site 62:
         1.83302   -0.00886   -0.25090
        -0.03246    2.68910   -0.15760
        -0.24282   -0.26137    1.36550
    site 63:
         2.34270    0.04479    0.13541
         0.05920    0.84584   -0.13157
        -0.02705    0.09086    1.88965
  Z* charge neutrality: 1.826e-1 e pre-enforcement
  solved inside a basis spanned on kpoints, on 6×6×4 k-points, taken by the longest dipole's decay: ε∞ is read to err by 8.1e-2, Z* by 1.1e-1 e
```

From the change between its meshes, our DFT code puts the error of ε∞ at 0.081 and that of the charges at 0.11 e.

The principal values of the electronic permittivity ε∞ are 6.401, 6.814 and 6.877, with a mean of 6.697. Their square roots, 2.530, 2.610 and 2.622, are the refractive indices well below the gap and above the vibrations.

## Born charges

A Born charge Z*(αβ) is the dipole along α that appears for each Å that the atom moves along β, which is also the force along β in a field along α. The charges have to sum to zero over the cell. Our DFT code's raw ones missed that by 0.18 e, which it took off itself. The printed tensors come to the following in e, for one atom of each site:

| Site | Atoms | Mean | Principal values of the symmetric part |
| --- | --- | --- | --- |
| O1 | 1 | -2.932 | -3.42 -2.85 -2.53 |
| O2 | 1 | -2.956 | -3.81 -3.09 -1.97 |
| O3 | 1 | -3.065 | -3.87 -3.06 -2.27 |
| O4 | 1 | -2.610 | -3.08 -2.57 -2.18 |
| O5 | 1 | -2.428 | -2.98 -2.62 -1.68 |
| O6 | 1 | -2.584 | -3.22 -2.42 -2.11 |
| O7 | 1 | -2.576 | -4.16 -1.96 -1.60 |
| O8 | 1 | -2.600 | -3.47 -2.34 -1.99 |
| O9 | 1 | -2.819 | -3.22 -2.75 -2.49 |
| O10 | 1 | -2.874 | -3.33 -2.78 -2.52 |
| O11 | 1 | -2.843 | -3.12 -2.79 -2.62 |
| O12 | 1 | -2.721 | -3.04 -2.61 -2.51 |
| O13 | 1 | -2.734 | -3.46 -2.72 -2.02 |
| O14 | 1 | -2.765 | -3.12 -2.72 -2.45 |
| O15 | 1 | -2.767 | -2.98 -2.80 -2.52 |
| O16 | 1 | -2.875 | -3.27 -2.83 -2.53 |
| O17 | 1 | -2.875 | -3.51 -2.60 -2.52 |
| O18 | 1 | -2.743 | -4.12 -2.29 -1.81 |
| O19 | 1 | -2.559 | -3.52 -2.82 -1.34 |
| O20 | 1 | -2.617 | -3.52 -2.60 -1.74 |
| O21 | 1 | -2.718 | -3.37 -2.56 -2.23 |
| O22 | 1 | -2.753 | -3.60 -2.59 -2.07 |
| O23 | 1 | -2.799 | -3.43 -2.74 -2.23 |
| O24 | 1 | -2.747 | -3.64 -2.59 -2.01 |
| O25 | 1 | -2.663 | -3.15 -2.89 -1.95 |
| O26 | 1 | -2.616 | -3.55 -2.29 -2.01 |
| O27 | 1 | -2.809 | -3.33 -2.62 -2.47 |
| O28 | 1 | -2.716 | -2.87 -2.71 -2.57 |
| O29 | 1 | -2.836 | -3.05 -2.76 -2.70 |
| O30 | 1 | -2.862 | -3.68 -2.57 -2.34 |
| O31 | 1 | -2.757 | -3.02 -2.73 -2.52 |
| O32 | 1 | -2.726 | -3.16 -2.56 -2.46 |
| O33 | 1 | -2.835 | -3.49 -2.65 -2.36 |
| O34 | 1 | -2.704 | -2.87 -2.68 -2.56 |
| O35 | 1 | -2.817 | -3.63 -2.90 -1.92 |
| O36 | 1 | -2.620 | -3.42 -2.26 -2.18 |
| Zn1 | 1 | 2.148 | 1.89 1.99 2.56 |
| Zn2 | 1 | 2.196 | 1.43 2.42 2.74 |
| Zn3 | 1 | 2.155 | 1.82 2.19 2.45 |
| Zn4 | 1 | 2.119 | 1.48 2.19 2.69 |
| Zn5 | 1 | 2.215 | 1.78 2.31 2.55 |
| Zn6 | 1 | 2.257 | 1.64 2.40 2.74 |
| Zn7 | 1 | 2.192 | 1.76 2.24 2.58 |
| Zn8 | 1 | 2.243 | 1.76 2.31 2.66 |
| Ce1 | 1 | 5.590 | 5.18 5.71 5.88 |
| Ce2 | 1 | 5.593 | 5.22 5.70 5.86 |
| Ce3 | 1 | 5.540 | 4.45 5.99 6.17 |
| Ce4 | 1 | 5.364 | 5.00 5.30 5.79 |
| Ce5 | 1 | 5.626 | 4.56 5.88 6.44 |
| Ce6 | 1 | 5.566 | 5.00 5.72 5.98 |
| Ce7 | 1 | 5.591 | 5.16 5.71 5.90 |
| Ce8 | 1 | 5.562 | 5.05 5.67 5.97 |
| Ce9 | 1 | 5.489 | 4.45 5.85 6.17 |
| Ce10 | 1 | 5.523 | 4.86 5.70 6.00 |
| Ce11 | 1 | 5.656 | 4.45 5.99 6.53 |
| Ce12 | 1 | 5.454 | 5.11 5.47 5.78 |
| Tl1 | 1 | 1.913 | 1.44 1.78 2.52 |
| Tl2 | 1 | 1.702 | 1.23 1.49 2.39 |
| Tl3 | 1 | 1.859 | 1.05 1.98 2.55 |
| Tl4 | 1 | 1.913 | 1.40 1.76 2.58 |
| Tl5 | 1 | 1.816 | 1.24 1.68 2.52 |
| Tl6 | 1 | 1.981 | 1.62 1.94 2.38 |
| Tl7 | 1 | 1.963 | 1.23 1.93 2.72 |
| Tl8 | 1 | 1.693 | 0.84 1.88 2.35 |

The mean Born charges are -2.75 on O (nominally -2), +2.19 on Zn (nominally +2), +5.55 on Ce (nominally +4) and +1.85 on Tl (nominally +1). A Born charge differs from the ion's own charge because electrons shift along the bonds as their lengths change. The nominal charges are only those assumed for the formula, and needn't be the ions' own.

## The lattice's part

In a slow field the ions move too, along the modes that were calculated for the vibrations at Γ. A mode with the mass-weighted eigenvector e has the dipole p(α) = Σ Z*(αβ) e(β)/√m, summed over the atoms, and adds 4π(e²/4πε₀) p(α) p(β)/(V ω²) to the permittivity, where e²/4πε₀ = 14.400 eV Å.

For the mode that adds most, at 251 cm⁻¹ (A), |p|² is 3.62586 e²/amu, ω² is 0.23192 eV/Å²/amu and V is 964.57 Å³. So it adds 4π × 14.400 × 3.62586/(964.57 × 0.23192) = 2.933 to the trace, or 0.978 to the mean. All the real modes that carry a dipole follow.

| cm⁻¹ | Symmetry | Dipole p (e/√amu) | Δε xx | yy | zz | yz | xz | xy | Mean |
| --- | --- | --- | --- | --- | --- | --- | --- | --- | --- |
| 26.0 | A | 0.0341 -0.0377 0.0154 | 0.088 | 0.107 | 0.018 | -0.044 | 0.040 | -0.097 | 0.071 |
| 29.6 | A | -0.0205 -0.0421 -0.0799 | 0.024 | 0.103 | 0.371 | 0.195 | 0.095 | 0.050 | 0.166 |
| 31.8 | A | -0.0082 -0.0202 -0.0306 | 0.003 | 0.021 | 0.047 | 0.031 | 0.013 | 0.008 | 0.024 |
| 34.5 | A | -0.0464 0.0425 -0.0004 | 0.092 | 0.077 | 0.000 | -0.001 | 0.001 | -0.084 | 0.056 |
| 35.9 | A | -0.0393 0.0587 0.0967 | 0.061 | 0.137 | 0.371 | 0.225 | -0.151 | -0.091 | 0.190 |
| 38.3 | A | -0.0942 0.0569 0.0865 | 0.308 | 0.113 | 0.260 | 0.171 | -0.283 | -0.186 | 0.227 |
| 40.9 | A | -0.0099 -0.0288 0.0521 | 0.003 | 0.025 | 0.083 | -0.046 | -0.016 | 0.009 | 0.037 |
| 42.0 | A | -0.0488 0.0905 -0.0921 | 0.069 | 0.237 | 0.245 | -0.241 | 0.130 | -0.128 | 0.183 |
| 44.7 | A | 0.0414 -0.0629 -0.0707 | 0.044 | 0.101 | 0.127 | 0.113 | -0.075 | -0.066 | 0.091 |
| 45.2 | A | -0.0238 -0.0044 0.0582 | 0.014 | 0.000 | 0.085 | -0.006 | -0.035 | 0.003 | 0.033 |
| 48.7 | A | -0.0794 0.0654 -0.1291 | 0.136 | 0.092 | 0.359 | -0.182 | 0.220 | -0.112 | 0.195 |
| 50.5 | A | -0.1450 0.0687 0.0710 | 0.420 | 0.094 | 0.101 | 0.097 | -0.206 | -0.199 | 0.205 |
| 52.6 | A | 0.0707 -0.0773 -0.1419 | 0.092 | 0.110 | 0.371 | 0.202 | -0.185 | -0.101 | 0.191 |
| 56.2 | A | -0.1312 0.1149 -0.0017 | 0.278 | 0.213 | 0.000 | -0.003 | 0.004 | -0.243 | 0.164 |
| 57.9 | A | -0.0525 -0.0721 -0.0997 | 0.042 | 0.079 | 0.151 | 0.109 | 0.080 | 0.057 | 0.091 |
| 60.2 | A | 0.0191 -0.1085 0.0182 | 0.005 | 0.166 | 0.005 | -0.028 | 0.005 | -0.029 | 0.058 |
| 61.3 | A | -0.0480 -0.0403 -0.0162 | 0.031 | 0.022 | 0.004 | 0.009 | 0.011 | 0.026 | 0.019 |
| 62.9 | A | -0.0391 -0.0489 0.2558 | 0.020 | 0.031 | 0.842 | -0.161 | -0.129 | 0.025 | 0.298 |
| 66.5 | A | -0.0907 0.0524 0.0334 | 0.095 | 0.032 | 0.013 | 0.020 | -0.035 | -0.055 | 0.046 |
| 67.0 | A | -0.1377 0.2069 0.0048 | 0.216 | 0.487 | 0.000 | 0.011 | -0.008 | -0.324 | 0.234 |
| 71.3 | A | -0.0266 -0.0755 0.0368 | 0.007 | 0.057 | 0.014 | -0.028 | -0.010 | 0.020 | 0.026 |
| 73.1 | A | 0.0030 -0.1422 -0.0578 | 0.000 | 0.193 | 0.032 | 0.079 | -0.002 | -0.004 | 0.075 |
| 74.8 | A | 0.0180 0.1124 -0.0502 | 0.003 | 0.115 | 0.023 | -0.051 | -0.008 | 0.018 | 0.047 |
| 76.6 | A | 0.1359 -0.1534 -0.0320 | 0.160 | 0.205 | 0.009 | 0.043 | -0.038 | -0.181 | 0.125 |
| 78.0 | A | -0.0933 -0.0710 0.1471 | 0.073 | 0.042 | 0.182 | -0.088 | -0.115 | 0.056 | 0.099 |
| 79.6 | A | 0.0291 -0.0573 0.0406 | 0.007 | 0.026 | 0.013 | -0.019 | 0.010 | -0.013 | 0.016 |
| 84.2 | A | 0.2664 -0.0187 0.2017 | 0.511 | 0.003 | 0.293 | -0.027 | 0.387 | -0.036 | 0.269 |
| 84.9 | A | -0.0775 -0.0279 -0.0038 | 0.043 | 0.006 | 0.000 | 0.001 | 0.002 | 0.015 | 0.016 |
| 88.4 | A | -0.1693 0.2212 -0.2310 | 0.187 | 0.319 | 0.348 | -0.333 | 0.255 | -0.244 | 0.285 |
| 92.3 | A | -0.1629 -0.1668 -0.0212 | 0.159 | 0.167 | 0.003 | 0.021 | 0.021 | 0.163 | 0.109 |
| 94.0 | A | -0.2043 0.1014 0.0350 | 0.241 | 0.059 | 0.007 | 0.020 | -0.041 | -0.120 | 0.103 |
| 97.8 | A | 0.1945 0.0737 0.0620 | 0.202 | 0.029 | 0.021 | 0.024 | 0.064 | 0.076 | 0.084 |
| 99.6 | A | 0.1504 0.0924 0.0486 | 0.116 | 0.044 | 0.012 | 0.023 | 0.038 | 0.071 | 0.057 |
| 100.5 | A | -0.0026 0.0097 -0.0288 | 0.000 | 0.000 | 0.004 | -0.001 | 0.000 | 0.000 | 0.002 |
| 101.1 | A | 0.1223 -0.0916 -0.0076 | 0.075 | 0.042 | 0.000 | 0.003 | -0.005 | -0.056 | 0.039 |
| 102.7 | A | 0.0846 0.0868 -0.0384 | 0.035 | 0.036 | 0.007 | -0.016 | -0.016 | 0.036 | 0.026 |
| 103.3 | A | 0.0040 -0.0735 -0.0329 | 0.000 | 0.026 | 0.005 | 0.012 | -0.001 | -0.001 | 0.010 |
| 104.1 | A | -0.0719 0.0247 0.0219 | 0.024 | 0.003 | 0.002 | 0.003 | -0.007 | -0.008 | 0.010 |
| 107.0 | A | -0.0848 0.1089 0.0226 | 0.032 | 0.053 | 0.002 | 0.011 | -0.009 | -0.041 | 0.029 |
| 107.6 | A | -0.1311 0.0121 0.0056 | 0.076 | 0.001 | 0.000 | 0.000 | -0.003 | -0.007 | 0.026 |
| 108.7 | A | -0.0282 0.1257 -0.0606 | 0.003 | 0.068 | 0.016 | -0.033 | 0.007 | -0.015 | 0.029 |
| 108.7 | A | 0.0316 0.0224 -0.0844 | 0.004 | 0.002 | 0.031 | -0.008 | -0.012 | 0.003 | 0.012 |
| 111.2 | A | 0.0277 0.0439 -0.0714 | 0.003 | 0.008 | 0.021 | -0.013 | -0.008 | 0.005 | 0.011 |
| 111.8 | A | -0.0554 -0.0493 0.0557 | 0.013 | 0.010 | 0.013 | -0.011 | -0.013 | 0.011 | 0.012 |
| 117.1 | A | 0.1676 0.1034 0.1298 | 0.105 | 0.040 | 0.063 | 0.050 | 0.081 | 0.064 | 0.069 |
| 117.3 | A | -0.0211 0.0109 0.0441 | 0.002 | 0.000 | 0.007 | 0.002 | -0.003 | -0.001 | 0.003 |
| 121.5 | A | -0.0861 0.0644 0.0818 | 0.026 | 0.014 | 0.023 | 0.018 | -0.024 | -0.019 | 0.021 |
| 122.1 | A | 0.2259 0.1056 0.1369 | 0.175 | 0.038 | 0.064 | 0.049 | 0.106 | 0.082 | 0.092 |
| 123.2 | A | -0.1360 -0.0130 -0.1446 | 0.062 | 0.001 | 0.070 | 0.006 | 0.066 | 0.006 | 0.044 |
| 124.6 | A | -0.0713 0.0182 -0.0721 | 0.017 | 0.001 | 0.017 | -0.004 | 0.017 | -0.004 | 0.012 |
| 126.3 | A | -0.0722 -0.0219 -0.0365 | 0.017 | 0.002 | 0.004 | 0.003 | 0.008 | 0.005 | 0.007 |
| 127.7 | A | 0.0344 -0.2017 0.1068 | 0.004 | 0.127 | 0.036 | -0.067 | 0.011 | -0.022 | 0.056 |
| 129.2 | A | 0.1821 -0.0673 -0.0412 | 0.101 | 0.014 | 0.005 | 0.008 | -0.023 | -0.037 | 0.040 |
| 131.1 | A | 0.1696 0.0940 -0.1257 | 0.085 | 0.026 | 0.047 | -0.035 | -0.063 | 0.047 | 0.053 |
| 132.2 | A | -0.1840 0.1754 -0.0241 | 0.099 | 0.090 | 0.002 | -0.012 | 0.013 | -0.094 | 0.063 |
| 134.2 | A | -0.0212 -0.1391 0.0967 | 0.001 | 0.055 | 0.026 | -0.038 | -0.006 | 0.008 | 0.028 |
| 135.3 | A | 0.2794 -0.2505 0.1355 | 0.217 | 0.175 | 0.051 | -0.095 | 0.105 | -0.195 | 0.148 |
| 139.2 | A | 0.0102 -0.0774 -0.0282 | 0.000 | 0.016 | 0.002 | 0.006 | -0.001 | -0.002 | 0.006 |
| 142.1 | A | -0.0823 0.2169 0.0356 | 0.017 | 0.119 | 0.003 | 0.020 | -0.007 | -0.045 | 0.046 |
| 143.2 | A | 0.2609 -0.3483 -0.0151 | 0.169 | 0.302 | 0.001 | 0.013 | -0.010 | -0.226 | 0.157 |
| 149.3 | A | 0.5906 0.0394 0.1098 | 0.799 | 0.004 | 0.028 | 0.010 | 0.149 | 0.053 | 0.277 |
| 151.1 | A | -0.0694 0.0138 -0.0846 | 0.011 | 0.000 | 0.016 | -0.003 | 0.013 | -0.002 | 0.009 |
| 157.1 | A | -0.1249 0.2862 -0.0133 | 0.032 | 0.169 | 0.000 | -0.008 | 0.003 | -0.074 | 0.067 |
| 160.7 | A | 0.1480 0.3946 0.0001 | 0.043 | 0.307 | 0.000 | 0.000 | 0.000 | 0.115 | 0.117 |
| 161.2 | A | -0.0957 -0.0419 0.2717 | 0.018 | 0.003 | 0.145 | -0.022 | -0.051 | 0.008 | 0.055 |
| 166.4 | A | 0.0487 -0.1528 -0.1757 | 0.004 | 0.043 | 0.057 | 0.049 | -0.016 | -0.014 | 0.035 |
| 167.7 | A | 0.0731 0.2014 -0.2103 | 0.010 | 0.074 | 0.080 | -0.077 | -0.028 | 0.027 | 0.055 |
| 170.0 | A | -0.2680 0.2158 -0.1069 | 0.127 | 0.082 | 0.020 | -0.041 | 0.051 | -0.102 | 0.076 |
| 171.5 | A | 0.2438 -0.0120 -0.0592 | 0.103 | 0.000 | 0.006 | 0.001 | -0.025 | -0.005 | 0.036 |
| 180.0 | A | -0.0121 0.1826 -0.2691 | 0.000 | 0.052 | 0.114 | -0.077 | 0.005 | -0.003 | 0.056 |
| 180.4 | A | 0.1988 0.0826 0.0045 | 0.062 | 0.011 | 0.000 | 0.001 | 0.001 | 0.026 | 0.024 |
| 184.3 | A | 0.0655 -0.3007 -0.1018 | 0.006 | 0.136 | 0.016 | 0.046 | -0.010 | -0.030 | 0.053 |
| 185.9 | A | -0.0231 -0.1076 0.2885 | 0.001 | 0.017 | 0.123 | -0.046 | -0.010 | 0.004 | 0.047 |
| 189.0 | A | -0.2439 -0.1403 -0.5283 | 0.085 | 0.028 | 0.398 | 0.106 | 0.184 | 0.049 | 0.171 |
| 191.4 | A | -0.1846 -0.1609 -0.2431 | 0.047 | 0.036 | 0.082 | 0.054 | 0.063 | 0.041 | 0.055 |
| 193.4 | A | 0.0701 -0.0799 -0.0568 | 0.007 | 0.009 | 0.004 | 0.006 | -0.005 | -0.008 | 0.007 |
| 195.8 | A | -0.1201 -0.0673 0.0592 | 0.019 | 0.006 | 0.005 | -0.005 | -0.009 | 0.011 | 0.010 |
| 197.0 | A | -0.2349 0.2192 -0.1111 | 0.073 | 0.063 | 0.016 | -0.032 | 0.034 | -0.068 | 0.051 |
| 200.1 | A | -0.0358 -0.0399 -0.1575 | 0.002 | 0.002 | 0.032 | 0.008 | 0.007 | 0.002 | 0.012 |
| 201.3 | A | -0.0545 -0.1265 -0.0012 | 0.004 | 0.020 | 0.000 | 0.000 | 0.000 | 0.009 | 0.008 |
| 205.2 | A | 0.3989 -0.0184 -0.1582 | 0.193 | 0.000 | 0.030 | 0.004 | -0.076 | -0.009 | 0.075 |
| 208.9 | A | 0.1397 -0.0996 0.1514 | 0.023 | 0.012 | 0.027 | -0.018 | 0.025 | -0.016 | 0.020 |
| 211.6 | A | -0.2134 -0.2053 -0.2189 | 0.052 | 0.048 | 0.055 | 0.051 | 0.053 | 0.050 | 0.052 |
| 213.3 | A | -0.3663 -0.0549 0.4219 | 0.150 | 0.003 | 0.200 | -0.026 | -0.173 | 0.023 | 0.118 |
| 218.4 | A | -0.7180 0.3791 0.2079 | 0.551 | 0.154 | 0.046 | 0.084 | -0.160 | -0.291 | 0.250 |
| 221.9 | A | -0.4055 -0.4731 -0.1229 | 0.170 | 0.232 | 0.016 | 0.060 | 0.052 | 0.199 | 0.139 |
| 222.7 | A | -0.1715 -0.3556 0.1375 | 0.030 | 0.130 | 0.019 | -0.050 | -0.024 | 0.063 | 0.060 |
| 224.5 | A | 0.1614 0.2548 -0.5005 | 0.026 | 0.066 | 0.254 | -0.129 | -0.082 | 0.042 | 0.115 |
| 226.2 | A | -0.4233 -0.2785 0.0744 | 0.179 | 0.077 | 0.006 | -0.021 | -0.031 | 0.118 | 0.087 |
| 227.8 | A | 0.2639 -0.3483 0.2376 | 0.068 | 0.119 | 0.056 | -0.081 | 0.062 | -0.090 | 0.081 |
| 232.2 | A | 0.1683 -0.3299 0.0838 | 0.027 | 0.103 | 0.007 | -0.026 | 0.013 | -0.053 | 0.045 |
| 234.3 | A | -0.4366 0.6638 -0.0502 | 0.177 | 0.409 | 0.002 | -0.031 | 0.020 | -0.269 | 0.196 |
| 236.2 | A | -0.3888 0.4209 -0.3740 | 0.138 | 0.162 | 0.128 | -0.144 | 0.133 | -0.150 | 0.143 |
| 239.2 | A | -0.4361 -0.7901 0.4316 | 0.170 | 0.557 | 0.166 | -0.304 | -0.168 | 0.307 | 0.297 |
| 239.9 | A | 0.8100 0.3503 -0.3392 | 0.582 | 0.109 | 0.102 | -0.105 | -0.244 | 0.252 | 0.264 |
| 240.9 | A | -0.1884 -0.6538 -0.1649 | 0.031 | 0.376 | 0.024 | 0.095 | 0.027 | 0.108 | 0.144 |
| 242.3 | A | 0.1674 0.3407 -0.1564 | 0.024 | 0.101 | 0.021 | -0.046 | -0.023 | 0.050 | 0.049 |
| 246.3 | A | -0.3373 -0.8152 -0.2431 | 0.096 | 0.559 | 0.050 | 0.167 | 0.069 | 0.231 | 0.235 |
| 251.1 | A | 0.4879 1.8114 0.3268 | 0.193 | 2.654 | 0.086 | 0.479 | 0.129 | 0.715 | 0.978 |
| 251.8 | A | -1.0261 0.4527 -0.4031 | 0.847 | 0.165 | 0.131 | -0.147 | 0.333 | -0.374 | 0.381 |
| 253.7 | A | 0.1000 1.2512 -0.1345 | 0.008 | 1.241 | 0.014 | -0.133 | -0.011 | 0.099 | 0.421 |
| 257.0 | A | -0.1673 0.4100 0.0014 | 0.022 | 0.130 | 0.000 | 0.000 | 0.000 | -0.053 | 0.050 |
| 259.7 | A | -1.6760 -0.0707 0.0905 | 2.125 | 0.004 | 0.006 | -0.005 | -0.115 | 0.090 | 0.712 |
| 261.0 | A | 1.7792 -0.8551 -0.0353 | 2.371 | 0.548 | 0.001 | 0.023 | -0.047 | -1.139 | 0.973 |
| 264.5 | A | -0.0889 -1.4718 0.0351 | 0.006 | 1.579 | 0.001 | -0.038 | -0.002 | 0.095 | 0.529 |
| 268.4 | A | -0.1021 1.2831 -0.1089 | 0.007 | 1.166 | 0.008 | -0.099 | 0.008 | -0.093 | 0.394 |
| 269.1 | A | -1.1197 0.7437 0.0199 | 0.883 | 0.390 | 0.000 | 0.010 | -0.016 | -0.587 | 0.424 |
| 271.1 | A | 0.9022 0.2872 0.2139 | 0.565 | 0.057 | 0.032 | 0.043 | 0.134 | 0.180 | 0.218 |
| 276.7 | A | 0.6454 -0.7077 -0.2881 | 0.277 | 0.334 | 0.055 | 0.136 | -0.124 | -0.304 | 0.222 |
| 279.5 | A | 1.2505 0.7958 0.2217 | 1.021 | 0.414 | 0.032 | 0.115 | 0.181 | 0.650 | 0.489 |
| 281.3 | A | 0.8220 0.6606 -0.8102 | 0.436 | 0.281 | 0.423 | -0.345 | -0.429 | 0.350 | 0.380 |
| 287.9 | A | 0.7356 0.1820 0.7696 | 0.333 | 0.020 | 0.365 | 0.086 | 0.349 | 0.082 | 0.239 |
| 289.0 | A | 0.0239 -0.1137 -0.3082 | 0.000 | 0.008 | 0.058 | 0.021 | -0.004 | -0.002 | 0.022 |
| 293.2 | A | 0.3156 0.0973 -0.0564 | 0.059 | 0.006 | 0.002 | -0.003 | -0.011 | 0.018 | 0.022 |
| 297.2 | A | -0.5853 0.0099 0.0707 | 0.198 | 0.000 | 0.003 | 0.000 | -0.024 | -0.003 | 0.067 |
| 301.8 | A | -0.0345 0.0933 -0.0964 | 0.001 | 0.005 | 0.005 | -0.005 | 0.002 | -0.002 | 0.004 |
| 306.8 | A | 0.4370 -0.3582 -0.4809 | 0.103 | 0.070 | 0.125 | 0.093 | -0.114 | -0.085 | 0.099 |
| 310.3 | A | -0.3951 0.1528 -1.4432 | 0.083 | 0.012 | 1.104 | -0.117 | 0.302 | -0.032 | 0.400 |
| 315.6 | A | -0.1686 -0.3877 -0.3033 | 0.015 | 0.077 | 0.047 | 0.060 | 0.026 | 0.033 | 0.046 |
| 328.9 | A | 0.1505 -0.2213 -1.1324 | 0.011 | 0.023 | 0.605 | 0.118 | -0.080 | -0.016 | 0.213 |
| 330.0 | A | -0.0172 -0.0954 -1.7664 | 0.000 | 0.004 | 1.462 | 0.079 | 0.014 | 0.001 | 0.489 |
| 333.6 | A | -0.0692 -0.0452 0.8067 | 0.002 | 0.001 | 0.298 | -0.017 | -0.026 | 0.001 | 0.100 |
| 337.1 | A | 0.5851 0.2885 -0.8644 | 0.154 | 0.037 | 0.336 | -0.112 | -0.227 | 0.076 | 0.176 |
| 338.3 | A | -0.6006 0.0373 0.7638 | 0.161 | 0.001 | 0.260 | 0.013 | -0.204 | -0.010 | 0.140 |
| 341.6 | A | -0.2058 -0.3517 0.4770 | 0.019 | 0.054 | 0.099 | -0.073 | -0.043 | 0.032 | 0.057 |
| 345.2 | A | 0.2423 0.4701 -0.0104 | 0.025 | 0.095 | 0.000 | -0.002 | -0.001 | 0.049 | 0.040 |
| 347.2 | A | -0.5454 0.4071 0.5637 | 0.126 | 0.070 | 0.134 | 0.097 | -0.130 | -0.094 | 0.110 |
| 348.2 | A | -0.7031 -0.4579 -0.1053 | 0.208 | 0.088 | 0.005 | 0.020 | 0.031 | 0.135 | 0.100 |
| 349.0 | A | -0.0792 -0.2408 0.5026 | 0.003 | 0.024 | 0.106 | -0.051 | -0.017 | 0.008 | 0.044 |
| 351.9 | A | -0.4787 0.3002 -0.6362 | 0.094 | 0.037 | 0.167 | -0.079 | 0.125 | -0.059 | 0.099 |
| 352.8 | A | -0.0350 0.5590 0.5635 | 0.001 | 0.128 | 0.130 | 0.129 | -0.008 | -0.008 | 0.086 |
| 357.9 | A | 0.5815 -0.2007 -0.1884 | 0.135 | 0.016 | 0.014 | 0.015 | -0.044 | -0.046 | 0.055 |
| 359.4 | A | -0.0277 -0.2730 -0.1799 | 0.000 | 0.029 | 0.013 | 0.019 | 0.002 | 0.003 | 0.014 |
| 365.1 | A | 0.4255 -0.2542 -0.5393 | 0.069 | 0.025 | 0.111 | 0.052 | -0.088 | -0.041 | 0.068 |
| 365.9 | A | -0.3130 -0.0072 0.1247 | 0.037 | 0.000 | 0.006 | 0.000 | -0.015 | 0.001 | 0.014 |
| 368.6 | A | 0.0061 -0.5190 0.2894 | 0.000 | 0.101 | 0.031 | -0.056 | 0.001 | -0.001 | 0.044 |
| 371.6 | A | 0.2767 -0.3926 0.3959 | 0.028 | 0.057 | 0.058 | -0.057 | 0.040 | -0.040 | 0.048 |
| 371.7 | A | -0.3541 -0.5232 0.1196 | 0.046 | 0.101 | 0.005 | -0.023 | -0.016 | 0.068 | 0.051 |
| 374.1 | A | -0.3888 0.0897 0.4207 | 0.055 | 0.003 | 0.065 | 0.014 | -0.060 | -0.013 | 0.041 |
| 384.6 | A | 0.2257 0.1749 -0.1840 | 0.018 | 0.011 | 0.012 | -0.011 | -0.014 | 0.014 | 0.013 |
| 385.9 | A | -0.0850 0.0200 0.7982 | 0.002 | 0.000 | 0.218 | 0.005 | -0.023 | -0.001 | 0.074 |
| 392.3 | A | -0.2785 0.6503 -0.4696 | 0.026 | 0.140 | 0.073 | -0.101 | 0.043 | -0.060 | 0.080 |
| 395.6 | A | -0.1652 0.4699 0.5386 | 0.009 | 0.072 | 0.095 | 0.083 | -0.029 | -0.025 | 0.058 |
| 403.8 | A | 0.2743 0.1744 0.5293 | 0.024 | 0.010 | 0.088 | 0.029 | 0.045 | 0.015 | 0.040 |
| 404.4 | A | -0.2714 -0.2270 -0.0845 | 0.023 | 0.016 | 0.002 | 0.006 | 0.007 | 0.019 | 0.014 |
| 408.5 | A | -0.3237 -0.1179 0.0153 | 0.032 | 0.004 | 0.000 | -0.001 | -0.002 | 0.012 | 0.012 |
| 410.2 | A | -0.2104 -0.3611 -0.2662 | 0.013 | 0.040 | 0.021 | 0.029 | 0.017 | 0.023 | 0.025 |
| 417.7 | A | -0.1196 -0.3889 -0.3117 | 0.004 | 0.044 | 0.028 | 0.035 | 0.011 | 0.014 | 0.026 |
| 422.9 | A | 0.1101 -0.1062 0.6473 | 0.003 | 0.003 | 0.120 | -0.020 | 0.020 | -0.003 | 0.042 |
| 426.0 | A | 0.1628 0.1077 0.2759 | 0.007 | 0.003 | 0.021 | 0.008 | 0.013 | 0.005 | 0.011 |
| 427.3 | A | -0.0525 -0.0561 0.0386 | 0.001 | 0.001 | 0.000 | -0.001 | -0.001 | 0.001 | 0.001 |
| 431.1 | A | 0.3993 -0.0097 0.0446 | 0.044 | 0.000 | 0.001 | 0.000 | 0.005 | -0.001 | 0.015 |
| 432.3 | A | -0.0672 0.2474 0.0673 | 0.001 | 0.017 | 0.001 | 0.005 | -0.001 | -0.005 | 0.006 |
| 434.7 | A | 0.0367 -0.2785 0.2412 | 0.000 | 0.021 | 0.016 | -0.018 | 0.002 | -0.003 | 0.012 |
| 437.9 | A | 0.1364 0.0671 0.5435 | 0.005 | 0.001 | 0.079 | 0.010 | 0.020 | 0.002 | 0.028 |
| 440.6 | A | 0.1011 0.0775 -0.0065 | 0.003 | 0.002 | 0.000 | 0.000 | 0.000 | 0.002 | 0.001 |
| 441.6 | A | -0.0644 -0.2100 0.0408 | 0.001 | 0.012 | 0.000 | -0.002 | -0.001 | 0.004 | 0.004 |
| 445.1 | A | -0.0299 0.1343 -0.4669 | 0.000 | 0.005 | 0.056 | -0.016 | 0.004 | -0.001 | 0.020 |
| 446.3 | A | -0.0318 -0.3353 0.3682 | 0.000 | 0.029 | 0.035 | -0.032 | -0.003 | 0.003 | 0.021 |
| 447.4 | A | 0.2970 -0.1775 0.2117 | 0.022 | 0.008 | 0.011 | -0.010 | 0.016 | -0.013 | 0.014 |
| 450.6 | A | -0.1118 -0.2892 -0.3896 | 0.003 | 0.021 | 0.038 | 0.028 | 0.011 | 0.008 | 0.021 |
| 458.6 | A | 0.0739 0.0974 0.0839 | 0.001 | 0.002 | 0.002 | 0.002 | 0.002 | 0.002 | 0.002 |
| 459.8 | A | 0.1740 -0.0417 0.2475 | 0.007 | 0.000 | 0.015 | -0.002 | 0.010 | -0.002 | 0.008 |
| 471.9 | A | -0.4006 -0.1538 0.2307 | 0.037 | 0.005 | 0.012 | -0.008 | -0.021 | 0.014 | 0.018 |
| 476.8 | A | -0.2328 0.0248 0.0717 | 0.012 | 0.000 | 0.001 | 0.000 | -0.004 | -0.001 | 0.004 |
| 480.2 | A | -0.1530 -0.0733 -0.1794 | 0.005 | 0.001 | 0.007 | 0.003 | 0.006 | 0.002 | 0.004 |
| 486.5 | A | -0.1222 -0.1008 0.0018 | 0.003 | 0.002 | 0.000 | 0.000 | 0.000 | 0.003 | 0.002 |
| 499.5 | A | 0.0829 0.2678 0.1999 | 0.001 | 0.015 | 0.008 | 0.011 | 0.003 | 0.005 | 0.008 |
| 504.6 | A | -0.0923 -0.1892 0.1588 | 0.002 | 0.007 | 0.005 | -0.006 | -0.003 | 0.003 | 0.005 |
| 511.3 | A | -0.0275 0.0729 -0.2147 | 0.000 | 0.001 | 0.009 | -0.003 | 0.001 | 0.000 | 0.003 |
| 516.8 | A | -0.1153 -0.1888 0.1769 | 0.003 | 0.007 | 0.006 | -0.006 | -0.004 | 0.004 | 0.005 |
| 522.6 | A | -0.0418 0.2740 -0.0961 | 0.000 | 0.014 | 0.002 | -0.005 | 0.001 | -0.002 | 0.005 |
| 525.7 | A | -0.0599 0.1707 -0.1865 | 0.001 | 0.005 | 0.006 | -0.006 | 0.002 | -0.002 | 0.004 |
| 528.8 | A | 0.2270 -0.4920 0.1855 | 0.009 | 0.044 | 0.006 | -0.017 | 0.008 | -0.020 | 0.020 |
| 529.9 | A | -0.2312 0.0442 0.3096 | 0.010 | 0.000 | 0.017 | 0.002 | -0.013 | -0.002 | 0.009 |
| 533.5 | A | 0.0019 -0.0463 0.0073 | 0.000 | 0.000 | 0.000 | 0.000 | 0.000 | 0.000 | 0.000 |
| 541.1 | A | -0.0358 0.1519 0.2663 | 0.000 | 0.004 | 0.012 | 0.007 | -0.002 | -0.001 | 0.006 |
| 544.9 | A | -0.0111 -0.0476 0.1704 | 0.000 | 0.000 | 0.005 | -0.001 | 0.000 | 0.000 | 0.002 |
| 556.4 | A | 0.4719 -0.1312 -0.0842 | 0.037 | 0.003 | 0.001 | 0.002 | -0.007 | -0.010 | 0.014 |
| 564.1 | A | 0.0642 0.0624 -0.0233 | 0.001 | 0.001 | 0.000 | 0.000 | 0.000 | 0.001 | 0.000 |
| 569.0 | A | -0.0490 0.0082 -0.0917 | 0.000 | 0.000 | 0.001 | 0.000 | 0.001 | 0.000 | 0.001 |
| 571.4 | A | -0.0172 0.0265 -0.0447 | 0.000 | 0.000 | 0.000 | 0.000 | 0.000 | 0.000 | 0.000 |
| 583.3 | A | -0.0505 0.0077 -0.0877 | 0.000 | 0.000 | 0.001 | 0.000 | 0.001 | 0.000 | 0.001 |
| 595.0 | A | 0.1973 0.1820 -0.0941 | 0.006 | 0.005 | 0.001 | -0.002 | -0.003 | 0.005 | 0.004 |
| 609.9 | A | 0.2107 -0.1670 -0.0587 | 0.006 | 0.004 | 0.000 | 0.001 | -0.002 | -0.005 | 0.003 |
| 613.0 | A | 0.1074 0.2209 -0.1743 | 0.002 | 0.007 | 0.004 | -0.005 | -0.003 | 0.003 | 0.004 |
| 633.7 | A | -0.4062 -0.1954 0.4262 | 0.021 | 0.005 | 0.023 | -0.011 | -0.022 | 0.010 | 0.016 |
| 643.9 | A | 0.1668 0.2152 -0.1846 | 0.003 | 0.006 | 0.004 | -0.005 | -0.004 | 0.004 | 0.004 |
| 665.0 | A | -0.1281 -0.0841 0.3128 | 0.002 | 0.001 | 0.011 | -0.003 | -0.005 | 0.001 | 0.005 |

With ε∞, the static permittivity is:

```
27.137  -1.941  -0.173
-1.941  26.585  -0.335
-0.173  -0.335  21.235
```

Its principal values are 21.20, 24.94 and 28.82, with a mean of 24.99, of which the lattice gives 73%. It is the value at fixed cell shape, harmonic and at 0 K.

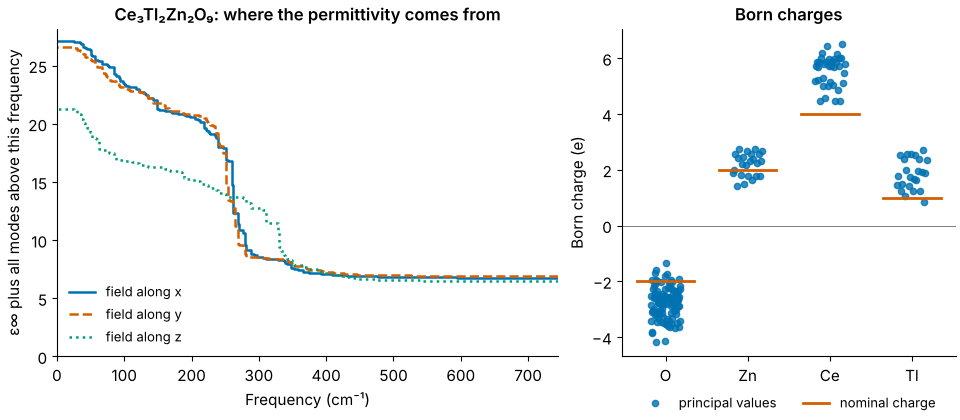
Left: the diagonal entries of the permittivity of polymorph S1 of Ce3Tl2Zn2O9, as ε∞ plus what each real polar mode adds, summed from the highest mode down, so that they reach the static values at zero frequency. Right: the three principal values of the Born charge of each site, by element.

## Longitudinal modes

A long longitudinal wave of polarisation carries its own field, which stiffens it. For a wave along the unit vector q, the dynamical matrix gains 4π(e²/4πε₀) (q·p)(q·p)′/(V q·ε∞·q) between any two polar modes. The table has the polar modes' frequencies in cm⁻¹, in order, without that field and for waves along each axis. A row needn't be one mode throughout, since the field mixes them.

| No field | q along x | q along y | q along z |
| --- | --- | --- | --- |
| 26.0 | 26.0 | 26.0 | 26.0 |
| 29.6 | 29.6 | 29.7 | 29.9 |
| 31.8 | 31.8 | 31.8 | 31.8 |
| 34.5 | 34.6 | 34.6 | 34.5 |
| 35.9 | 35.9 | 35.9 | 36.1 |
| 38.3 | 38.5 | 38.4 | 38.6 |
| 40.9 | 40.9 | 40.9 | 40.9 |
| 42.0 | 42.1 | 42.2 | 42.3 |
| 44.7 | 44.7 | 44.8 | 44.8 |
| 45.2 | 45.2 | 45.2 | 45.3 |
| 48.7 | 48.8 | 48.8 | 49.1 |
| 50.5 | 50.9 | 50.6 | 50.6 |
| 52.6 | 52.7 | 52.7 | 53.2 |
| 56.2 | 56.5 | 56.4 | 56.2 |
| 57.9 | 58.0 | 58.0 | 58.1 |
| 60.2 | 60.2 | 60.4 | 60.2 |
| 61.3 | 61.3 | 61.3 | 61.3 |
| 62.9 | 63.0 | 63.0 | 64.5 |
| 66.5 | 66.6 | 66.6 | 66.6 |
| 67.0 | 67.3 | 67.6 | 67.0 |
| 71.3 | 71.3 | 71.3 | 71.3 |
| 73.1 | 73.1 | 73.3 | 73.1 |
| 74.8 | 74.8 | 75.0 | 74.8 |
| 76.6 | 76.8 | 77.0 | 76.6 |
| 78.0 | 78.1 | 78.1 | 78.4 |
| 79.6 | 79.7 | 79.7 | 79.7 |
| 84.2 | 84.7 | 84.2 | 84.8 |
| 84.9 | 85.1 | 84.9 | 84.9 |
| 88.4 | 88.8 | 89.0 | 89.5 |
| 92.3 | 92.5 | 92.6 | 92.3 |
| 94.0 | 94.4 | 94.1 | 94.0 |
| 97.8 | 98.2 | 97.9 | 97.9 |
| 99.6 | 99.9 | 99.7 | 99.6 |
| 100.5 | 100.5 | 100.5 | 100.5 |
| 101.1 | 101.3 | 101.2 | 101.1 |
| 102.7 | 102.8 | 102.8 | 102.7 |
| 103.3 | 103.3 | 103.4 | 103.3 |
| 104.1 | 104.1 | 104.1 | 104.1 |
| 107.0 | 107.0 | 107.1 | 107.0 |
| 107.6 | 107.7 | 107.6 | 107.6 |
| 108.7 | 108.7 | 108.7 | 108.7 |
| 108.7 | 108.7 | 108.8 | 108.8 |
| 111.2 | 111.2 | 111.2 | 111.2 |
| 111.8 | 111.9 | 111.9 | 111.9 |
| 117.1 | 117.3 | 117.2 | 117.2 |
| 117.3 | 117.3 | 117.3 | 117.4 |
| 121.5 | 121.5 | 121.5 | 121.5 |
| 122.1 | 122.4 | 122.1 | 122.2 |
| 123.2 | 123.4 | 123.2 | 123.5 |
| 124.6 | 124.6 | 124.6 | 124.7 |
| 126.3 | 126.3 | 126.3 | 126.3 |
| 127.7 | 127.7 | 128.0 | 127.8 |
| 129.2 | 129.4 | 129.2 | 129.2 |
| 131.1 | 131.3 | 131.2 | 131.3 |
| 132.2 | 132.4 | 132.4 | 132.2 |
| 134.2 | 134.2 | 134.3 | 134.3 |
| 135.3 | 135.9 | 135.8 | 135.6 |
| 139.2 | 139.2 | 139.2 | 139.2 |
| 142.1 | 142.1 | 142.2 | 142.1 |
| 143.2 | 143.6 | 144.2 | 143.2 |
| 149.3 | 151.0 | 149.3 | 149.4 |
| 151.1 | 151.7 | 151.1 | 151.2 |
| 157.1 | 157.2 | 157.5 | 157.1 |
| 160.7 | 160.9 | 161.1 | 160.7 |
| 161.2 | 161.2 | 161.6 | 161.7 |
| 166.4 | 166.4 | 166.5 | 166.6 |
| 167.7 | 167.7 | 167.9 | 168.1 |
| 170.0 | 170.4 | 170.3 | 170.1 |
| 171.5 | 171.9 | 171.5 | 171.5 |
| 180.0 | 180.0 | 180.1 | 180.4 |
| 180.4 | 180.6 | 180.5 | 180.4 |
| 184.3 | 184.3 | 184.6 | 184.3 |
| 185.9 | 185.9 | 185.9 | 186.2 |
| 189.0 | 189.3 | 189.1 | 190.4 |
| 191.4 | 191.5 | 191.5 | 192.3 |
| 193.4 | 193.4 | 193.4 | 193.4 |
| 195.8 | 195.9 | 195.9 | 195.9 |
| 197.0 | 197.2 | 197.2 | 197.1 |
| 200.1 | 200.1 | 200.1 | 200.3 |
| 201.3 | 201.3 | 201.3 | 201.3 |
| 205.2 | 205.6 | 205.2 | 205.3 |
| 208.9 | 209.0 | 208.9 | 209.0 |
| 211.6 | 211.7 | 211.7 | 211.7 |
| 213.3 | 213.6 | 213.3 | 214.3 |
| 218.4 | 219.6 | 218.7 | 218.7 |
| 221.9 | 222.3 | 222.2 | 221.9 |
| 222.7 | 222.9 | 223.0 | 222.8 |
| 224.5 | 224.5 | 224.6 | 225.7 |
| 226.2 | 226.7 | 226.4 | 226.3 |
| 227.8 | 228.0 | 228.0 | 228.2 |
| 232.2 | 232.3 | 232.4 | 232.3 |
| 234.3 | 234.6 | 234.8 | 234.4 |
| 236.2 | 236.4 | 236.4 | 236.7 |
| 239.2 | 239.3 | 239.6 | 239.5 |
| 239.9 | 240.8 | 240.1 | 240.6 |
| 240.9 | 241.4 | 241.6 | 241.4 |
| 242.3 | 242.4 | 242.6 | 242.6 |
| 246.3 | 246.5 | 246.9 | 246.7 |
| 251.1 | 251.2 | 251.8 | 251.3 |
| 251.8 | 253.0 | 252.8 | 253.0 |
| 253.7 | 253.7 | 256.7 | 253.9 |
| 257.0 | 257.0 | 258.7 | 257.0 |
| 259.7 | 260.3 | 259.7 | 259.7 |
| 261.0 | 264.5 | 262.1 | 261.0 |
| 264.5 | 266.9 | 266.8 | 264.5 |
| 268.4 | 268.4 | 268.9 | 268.4 |
| 269.1 | 270.4 | 271.0 | 269.1 |
| 271.1 | 275.3 | 275.8 | 271.2 |
| 276.7 | 277.6 | 278.6 | 276.9 |
| 279.5 | 280.9 | 280.9 | 279.6 |
| 281.3 | 287.0 | 287.8 | 283.0 |
| 287.9 | 289.0 | 289.0 | 288.8 |
| 289.0 | 293.0 | 293.2 | 290.6 |
| 293.2 | 296.4 | 297.2 | 293.3 |
| 297.2 | 301.8 | 301.7 | 297.2 |
| 301.8 | 306.1 | 306.2 | 301.8 |
| 306.8 | 309.8 | 310.2 | 307.1 |
| 310.3 | 315.5 | 314.8 | 314.5 |
| 315.6 | 328.5 | 328.3 | 316.3 |
| 328.9 | 330.0 | 329.9 | 329.2 |
| 330.0 | 331.2 | 333.5 | 333.0 |
| 333.6 | 333.6 | 334.7 | 335.9 |
| 337.1 | 337.7 | 338.3 | 337.9 |
| 338.3 | 341.3 | 338.8 | 341.2 |
| 341.6 | 343.5 | 342.7 | 345.2 |
| 345.2 | 345.5 | 346.1 | 346.1 |
| 347.2 | 347.6 | 347.7 | 348.2 |
| 348.2 | 349.0 | 348.9 | 348.5 |
| 349.0 | 351.2 | 350.9 | 350.8 |
| 351.9 | 352.8 | 352.2 | 352.5 |
| 352.8 | 356.5 | 357.5 | 357.8 |
| 357.9 | 359.4 | 359.0 | 359.3 |
| 359.4 | 363.9 | 363.8 | 363.7 |
| 365.1 | 365.7 | 365.9 | 365.9 |
| 365.9 | 368.6 | 366.2 | 368.2 |
| 368.6 | 370.6 | 370.2 | 370.7 |
| 371.6 | 371.6 | 371.6 | 371.7 |
| 371.7 | 373.6 | 374.1 | 373.4 |
| 374.1 | 384.2 | 384.1 | 381.4 |
| 384.6 | 385.8 | 385.9 | 384.7 |
| 385.9 | 391.6 | 387.6 | 391.0 |
| 392.3 | 395.3 | 394.7 | 394.4 |
| 395.6 | 402.3 | 403.3 | 402.1 |
| 403.8 | 404.2 | 404.2 | 404.4 |
| 404.4 | 407.6 | 408.2 | 408.5 |
| 408.5 | 410.0 | 409.1 | 409.7 |
| 410.2 | 417.6 | 416.1 | 416.0 |
| 417.7 | 422.7 | 422.8 | 419.7 |
| 422.9 | 425.4 | 425.9 | 425.7 |
| 426.0 | 427.2 | 427.2 | 427.3 |
| 427.3 | 428.8 | 430.7 | 431.1 |
| 431.1 | 432.3 | 431.1 | 432.2 |
| 432.3 | 434.7 | 433.8 | 433.3 |
| 434.7 | 437.6 | 437.8 | 435.7 |
| 437.9 | 440.4 | 440.1 | 440.6 |
| 440.6 | 441.5 | 440.8 | 441.6 |
| 441.6 | 445.0 | 443.8 | 442.7 |
| 445.1 | 445.6 | 445.3 | 445.9 |
| 446.3 | 446.4 | 447.2 | 447.3 |
| 447.4 | 450.4 | 449.8 | 449.8 |
| 450.6 | 458.1 | 458.4 | 458.4 |
| 458.6 | 459.0 | 459.7 | 459.2 |
| 459.8 | 466.1 | 470.7 | 471.0 |
| 471.9 | 475.8 | 476.8 | 476.7 |
| 476.8 | 479.8 | 479.4 | 479.6 |
| 480.2 | 485.9 | 482.8 | 486.5 |
| 486.5 | 496.9 | 487.6 | 496.1 |
| 499.5 | 500.8 | 501.6 | 502.6 |
| 504.6 | 505.6 | 506.3 | 507.2 |
| 511.3 | 511.4 | 511.5 | 513.8 |
| 516.8 | 517.3 | 517.4 | 518.7 |
| 522.6 | 522.6 | 523.6 | 522.9 |
| 525.7 | 525.7 | 526.0 | 526.4 |
| 528.8 | 529.3 | 529.9 | 529.1 |
| 529.9 | 532.7 | 533.4 | 533.5 |
| 533.5 | 533.5 | 537.3 | 535.1 |
| 541.1 | 541.1 | 542.8 | 543.4 |
| 544.9 | 544.9 | 545.1 | 548.2 |
| 556.4 | 561.4 | 557.0 | 556.8 |
| 564.1 | 564.3 | 564.2 | 564.1 |
| 569.0 | 569.1 | 569.0 | 569.2 |
| 571.4 | 571.4 | 571.4 | 571.4 |
| 583.3 | 583.4 | 583.3 | 583.5 |
| 595.0 | 595.7 | 595.5 | 595.2 |
| 609.9 | 610.5 | 610.2 | 609.9 |
| 613.0 | 613.2 | 613.8 | 613.5 |
| 633.7 | 635.8 | 634.1 | 635.9 |
| 643.9 | 644.3 | 644.5 | 644.4 |
| 665.0 | 665.2 | 665.0 | 666.2 |

The Lyddane–Sachs–Teller relation checks the bookkeeping: the product of the squared frequencies with the field, over that without it, has to equal ε(0)/ε∞ along q. Along x the product is 4.022, and 27.137/6.748 = 4.022. Along y the product is 3.868, and 26.585/6.872 = 3.868. Along z the product is 3.281, and 21.235/6.472 = 3.281.

Over all directions the highest polar vibration reaches 667 cm⁻¹, against 665 without the field.

## Error bars

The mean of ε∞ is 6.70 ± 0.09. Worked out again, it changes by 0.081 with ε∞ raised by the program's estimate of its error.

The mean static permittivity is 25.0 ± 0.7. Worked out again, it changes by 0.03 with every frequency raised by 0.06%, as the tests moved the first frozen mode, with its noise added in quadrature; by 0.62 with the Born charges raised by the program's estimate of their error; by 0.08 with ε∞ raised by the program's estimate of its error. In quadrature those give 0.63.

The error bars are numerical, and rounded up. They leave out the functional's own error, which is usually the larger, and all effects of temperature.

```
Our DFT code, r²SCAN, ε∞ and the Born charges: 64 atoms (P1 at rest), 4×4×2 k-points, 500 eV, 7.8 min on one NVIDIA GB200 GPU
```

## Limits

The static value is harmonic, at 0 K and fixed cell shape, and leaves out any conduction by ions or electrons. The gap in r²SCAN is 0.91 eV. Such functionals usually make gaps too narrow, which makes ε∞ too high. At a narrow gap ε∞ converges slowly with the k-points, and our DFT code's own estimate of that error, on which the error bars rest, can be too small.

Further known sources of error: a numerical error that none of the above covers.
